# Inelastic neutron scattering: Rb3Cu2SeBr3, polymorph S9

The nominal charges in Rb3Cu2SeBr3 are Rb +1, Cu +1, Se -2 and Br -1.

The phonons here are calculated in the learned interatomic potential that was used for the structure search.

A neutron that creates a phonon loses that phonon's energy, so the scattering at each momentum transfer Q maps the spectrum. For one mode of angular frequency ω and eigenvector e, the strength is |Σ b·exp(−Q·U·Q/2)·(Q·e)/√m|²·(n + 1)·ħ/(2ω). Σ runs over the primitive cell's N atoms, b is the natural element's coherent scattering length in pymatgen's table, U the atom's mean square displacement, m its mass and n the mode's occupation. The dynamical matrix is taken at Q with the atoms' positions in its phases, so e already holds the phase factor through which the atoms interfere. S(Q, E) is the sum of the strengths in an energy bin, averaged over the directions of Q, and divided by N and by the bin's width. Modes under 0.1 THz are left out.

## Polymorph S9

The phonons are the learned potential's, from a supercell of 1512 atoms. In each of 40 shells of Q, 0.25 1/Å thick, 100 vectors were drawn at random. The table gives S(Q, E) in thousandths of fm² per meV and atom, averaged over ranges of Q in 1/Å. Empty rows are skipped. Below the optical modes the scattering comes from few of the vectors, and is the least sure. Warming fills the low modes, but its thermal factor also weakens every one-phonon line, so the warm spectrum can lie under the cold one at high energies.

| Energy (meV) | 20 K, Q 0 to 2 | 20 K, Q 2 to 4 | 20 K, Q 4 to 6 | 20 K, Q 6 to 8 | 20 K, Q 8 to 10 | 300 K, Q 2 to 10 |
| --- | --- | --- | --- | --- | --- | --- |
| 0.0 to 1.0 | 1.8 | 22.3 | 94.1 | 232.8 | 181.4 | 550.3 |
| 1.0 to 1.9 | 3.7 | 81.0 | 149.5 | 348.6 | 379.6 | 730.8 |
| 1.9 to 2.9 | 10.2 | 140.4 | 266.0 | 497.0 | 713.1 | 992.9 |
| 2.9 to 3.9 | 13.6 | 132.1 | 301.0 | 516.7 | 820.7 | 873.8 |
| 3.9 to 4.8 | 15.7 | 145.1 | 403.6 | 593.3 | 1013.2 | 904.3 |
| 4.8 to 5.8 | 10.7 | 122.3 | 325.7 | 558.1 | 889.6 | 690.3 |
| 5.8 to 6.8 | 9.7 | 137.0 | 330.6 | 646.1 | 875.3 | 652.6 |
| 6.8 to 7.8 | 11.2 | 131.6 | 310.2 | 542.9 | 778.5 | 526.5 |
| 7.8 to 8.7 | 11.2 | 96.9 | 221.6 | 396.0 | 581.7 | 352.8 |
| 8.7 to 9.7 | 11.3 | 89.1 | 227.7 | 435.5 | 590.1 | 330.7 |
| 9.7 to 10.7 | 12.7 | 92.6 | 235.9 | 426.5 | 584.9 | 306.0 |
| 10.7 to 11.6 | 15.9 | 105.0 | 267.5 | 488.4 | 665.9 | 323.8 |
| 11.6 to 12.6 | 22.8 | 136.0 | 345.8 | 554.3 | 910.4 | 383.8 |
| 12.6 to 13.6 | 9.0 | 55.6 | 149.3 | 251.5 | 378.4 | 158.2 |
| 13.6 to 14.5 | 3.9 | 28.0 | 72.8 | 120.2 | 197.3 | 77.3 |
| 14.5 to 15.5 | 2.8 | 20.9 | 47.1 | 93.4 | 150.0 | 56.5 |
| 15.5 to 16.5 | 2.3 | 16.6 | 36.4 | 74.2 | 105.5 | 42.1 |
| 16.5 to 17.5 | 1.5 | 8.8 | 22.4 | 43.0 | 63.8 | 24.3 |
| 17.5 to 18.4 | 1.2 | 7.2 | 17.7 | 32.8 | 47.0 | 18.7 |
| 18.4 to 19.4 | 2.2 | 12.8 | 32.3 | 60.8 | 97.2 | 34.6 |
| 19.4 to 20.4 | 2.3 | 12.3 | 32.9 | 61.4 | 93.7 | 33.1 |
| 20.4 to 21.3 | 1.6 | 8.4 | 21.7 | 44.9 | 64.2 | 22.3 |
| 21.3 to 22.3 | 2.0 | 8.9 | 23.4 | 42.9 | 66.6 | 22.7 |
| 22.3 to 23.3 | 0.7 | 4.4 | 11.6 | 23.1 | 29.5 | 11.4 |
| 23.3 to 24.2 | 1.2 | 7.7 | 19.6 | 36.4 | 51.5 | 19.1 |
| 24.2 to 25.2 | 0.6 | 3.1 | 8.7 | 16.3 | 22.6 | 8.4 |
| 25.2 to 26.2 | 0.4 | 2.1 | 5.8 | 11.1 | 15.7 | 5.1 |
| 26.2 to 27.2 | 1.1 | 5.3 | 16.5 | 30.5 | 40.3 | 13.3 |
| 27.2 to 28.1 | 0.3 | 1.5 | 4.0 | 7.5 | 13.1 | 3.7 |
| 28.1 to 29.1 | 0.4 | 1.7 | 4.8 | 9.3 | 13.4 | 4.2 |
| 29.1 to 30.1 | 0.9 | 3.0 | 10.6 | 19.0 | 24.7 | 8.3 |
| 30.1 to 31.0 | 1.0 | 3.2 | 12.0 | 21.2 | 30.1 | 9.4 |
| 31.0 to 32.0 | 0.8 | 2.2 | 6.6 | 12.5 | 19.0 | 5.6 |
| 32.0 to 33.0 | 1.0 | 2.9 | 9.1 | 18.1 | 22.7 | 6.7 |
| 33.0 to 33.9 | 0.4 | 1.2 | 4.8 | 7.4 | 10.9 | 3.1 |
| 33.9 to 34.9 | 1.3 | 3.2 | 11.3 | 21.9 | 29.6 | 8.1 |
| 34.9 to 35.9 | 1.4 | 3.3 | 11.9 | 23.7 | 33.0 | 8.2 |
| 35.9 to 36.9 | 0.7 | 1.5 | 5.0 | 9.9 | 14.4 | 3.8 |
| 36.9 to 37.8 | 0.9 | 1.5 | 6.9 | 11.8 | 16.2 | 4.6 |

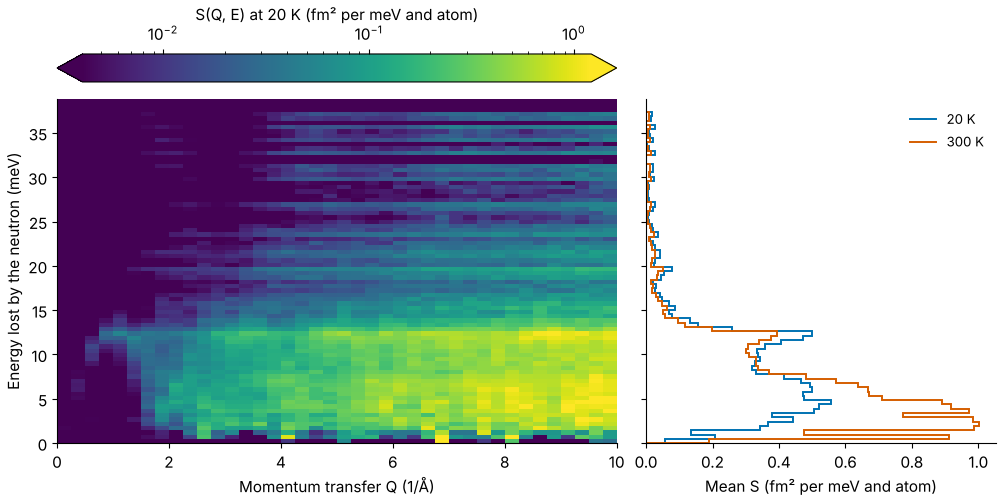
The coherent one-phonon scattering by a powder of S9 at 20 K (left, on a logarithmic scale), and its mean over Q from 2 to 10 1/Å at two temperatures (right). The speckle comes from sampling 100 vectors in each shell of Q.

These are the peaks of the mean spectrum at 20 K. A peak is a bin, 0.48 meV wide, that stands over three combined standard errors above the dip between it and any higher one. The search starts after the first bin that lies wholly above 0.1 THz, and at most the ten highest are listed.

| Energy (meV) | THz | S (fm² per meV and atom) | Standard error of S over ten batches of directions |
| --- | --- | --- | --- |
| 4.6 | 1.11 | 0.5565 | ±0.0202 |
| 12.4 | 2.99 | 0.5001 | ±0.0126 |
| 15.3 | 3.69 | 0.0862 | ±0.0019 |
| 19.6 | 4.75 | 0.0773 | ±0.0019 |
| 21.6 | 5.22 | 0.0429 | ±0.0012 |
| 23.5 | 5.69 | 0.0361 | ±0.0010 |
| 26.9 | 6.51 | 0.0268 | ±0.0005 |
| 29.8 | 7.21 | 0.0231 | ±0.0008 |
| 32.7 | 7.92 | 0.0264 | ±0.0010 |
| 35.6 | 8.62 | 0.0261 | ±0.0007 |

## Limits

As a test, six supercells were drawn from the harmonic phonons' own distribution of displacements, with zero-point motion. This is the rms force that the harmonic constants miss in them, as a share of the whole, at the first of 100, 300 and 600 K where it passes 40%. The test's supercell is smaller than the phonons', and has harmonic constants of its own. A large share need not shift an element's mean frequency much.

| T (K) | All atoms of S9 | Cu | Se | Br | Rb |
| --- | --- | --- | --- | --- | --- |
| 300 | 40% | 46% | 33% | 38% | 36% |

The bars cover the sampling alone. Incoherent scattering, absorption, scattering by several phonons and the modes' widths are left out, as is which Q and E an instrument can reach. With the force constants interpolated between the supercell's own wave vectors, S9 has imaginary modes down to 0.03i THz, which are left out of any sum that meets them. They may be artefacts of that interpolation. In S9 40% of the rms force at 300 K isn't harmonic, so its values at that temperature and above are rough. No separate long-range electric term is added to the phonons, so the splitting of longitudinal from transverse optical modes is missing at Γ and rough near it.

Further known sources of error: the form of the fit or interpolation.
